# The vibrations of Al5Bi2Cl21

The nominal charges in Al5Bi2Cl21 are Al +3, Bi +3 and Cl -1. These are the harmonic vibrations of its low states, in a learned interatomic potential.

## S1, at 0.0 meV/atom

Harmonic phonons, in a supercell of 56 atoms: the mean frequency is 6.14 THz and the highest 13.33 THz.
This small supercell only interpolates most wave vectors, so imaginary modes in it are weak evidence of instability. They came out at q = (0.5, 0.5, 0.5), 1.04i THz (its cell is too large to follow); q = (0, 0.5, 0.5), 0.98i THz (its cell is too large to follow); q = (0, 0.5, 0), 0.50i THz (its cell is too large to follow); q = (0.5, 0.5, 0), 0.46i THz (its cell is too large to follow).
On the mesh, 0.4% of the modes came out below 0.3i THz. Imaginary modes count as real in what follows.
The zero-point energy is 38.1 meV/atom. The vibrational free energy is -12.8 meV/atom at 300 K and -304.4 at 900 K, with entropies of 3.79 and 6.96 k per atom.

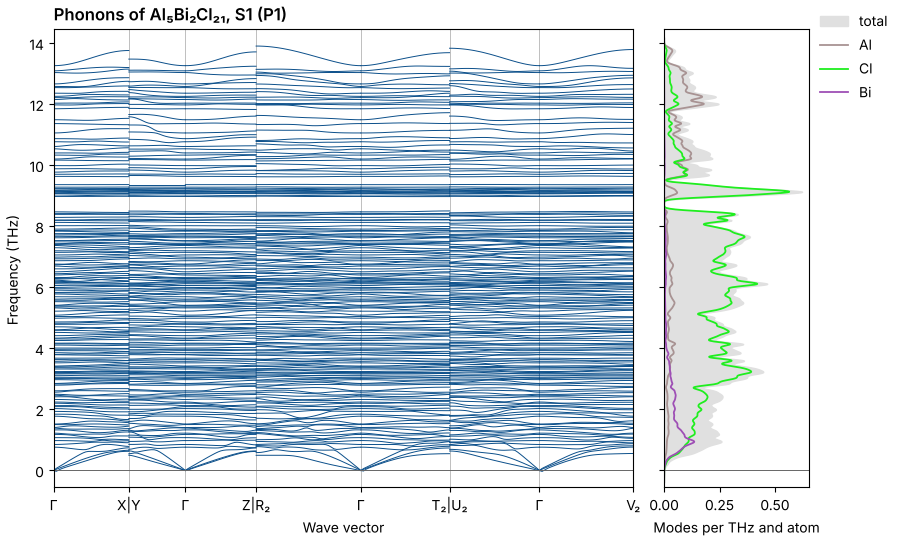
The phonon dispersion of S1, the lowest state, and its density of states by element, from finite displacements in a supercell of 448 atoms in the learned potential, with no splitting of longitudinal and transverse optical modes at Γ. No branch is imaginary by more than 0.1i THz. The search's smaller supercell had given 1.04i THz at q = (0.5, 0.5, 0.5), which this one doesn't bear out. The top tenth of the frequency range, which ends near 13.9 THz, is 76% Al and 23% Cl by kinetic energy, and the lowest 15% of the modes are 61% Cl and 31% Bi.

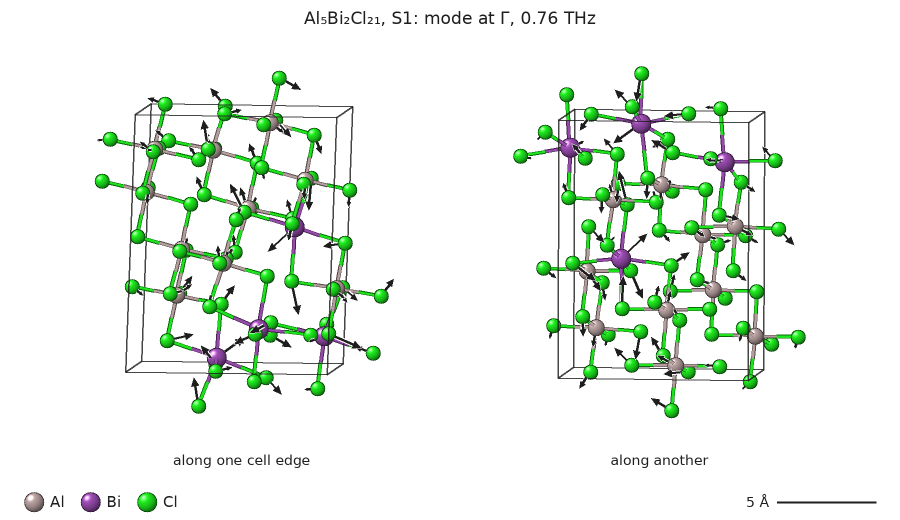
The lowest optical mode at Γ, in S1: 0.76 THz (25 cm⁻¹). By kinetic energy it is 48% Bi and 47% Cl. The arrows give the atoms' displacements, much enlarged and seen along two edges of the cell. Those under 15% of the largest are left out.

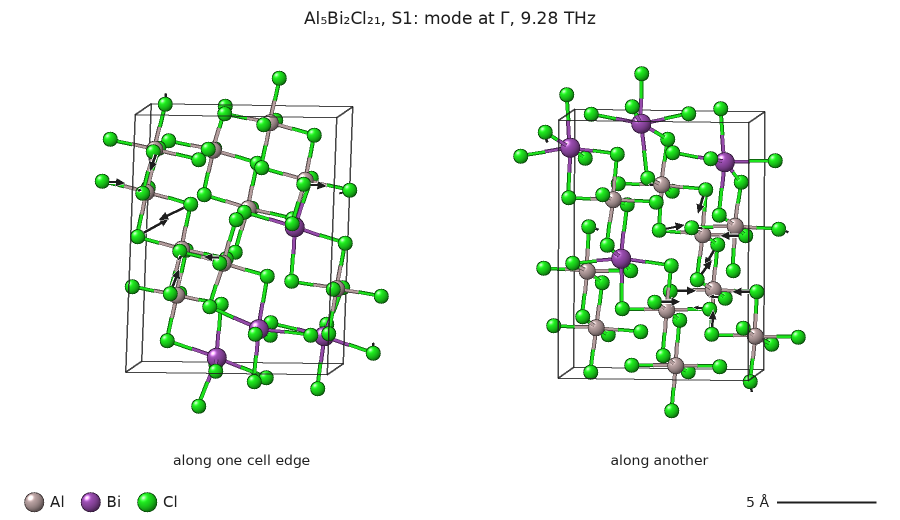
The mode at Γ in which Cl carries most of the motion, in S1: 9.28 THz (310 cm⁻¹). By kinetic energy it is 99% Cl. The arrows give the atoms' displacements, much enlarged and seen along two edges of the cell. Those under 15% of the largest are left out.

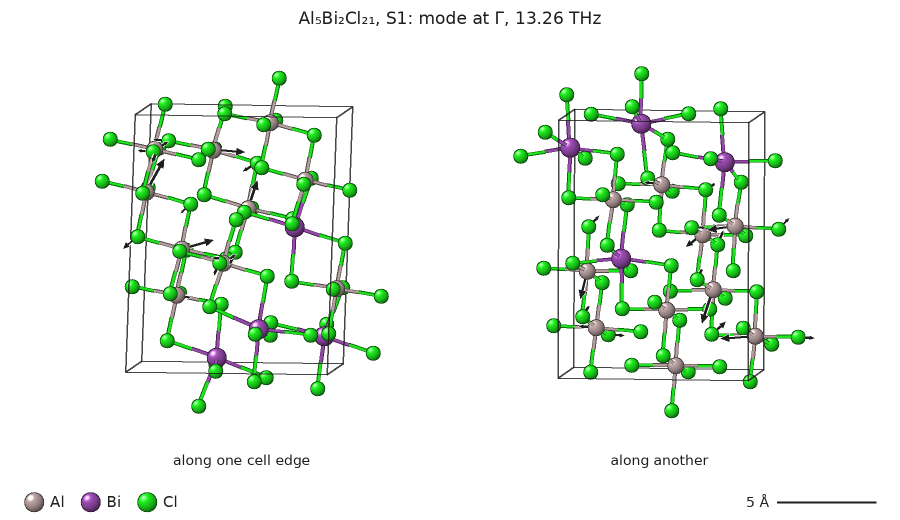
The highest mode at Γ, in S1: 13.26 THz (442 cm⁻¹). By kinetic energy it is 78% Al and 22% Cl. The arrows give the atoms' displacements, much enlarged and seen along two edges of the cell. Those under 15% of the largest are left out.

## S2, at 0.0 meV/atom

Harmonic phonons, in a supercell of 56 atoms: the mean frequency is 6.15 THz and the highest 13.86 THz.
This small supercell only interpolates most wave vectors, so imaginary modes in it are weak evidence of instability. They came out at q = (0.5, 0.5, 0), 1.44i THz (its cell is too large to follow); q = (0.5, 0.5, 0.5), 1.44i THz (its cell is too large to follow); q = (0.5, 0, 0.5), 1.21i THz (its cell is too large to follow); q = (0.5, 0, 0), 1.20i THz (its cell is too large to follow).
On the mesh, 1.6% of the modes came out below 0.3i THz. Imaginary modes count as real in what follows.
The zero-point energy is 38.3 meV/atom. The vibrational free energy is -12.7 meV/atom at 300 K and -304.4 at 900 K, with entropies of 3.80 and 6.96 k per atom.

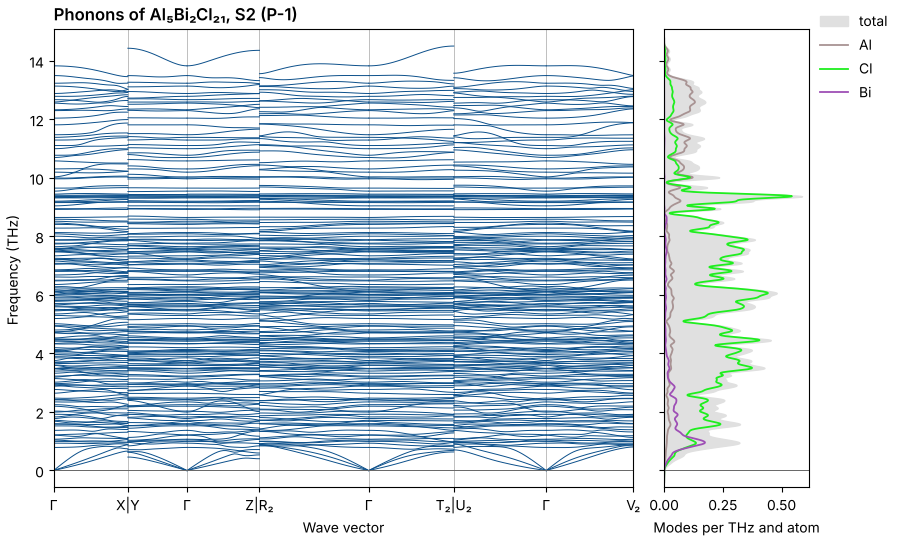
The phonon dispersion of S2, at 0.0 meV/atom, and its density of states by element, from finite displacements in a supercell of 448 atoms in the learned potential, with no splitting of longitudinal and transverse optical modes at Γ. No branch is imaginary. The search's smaller supercell had given 1.44i THz at q = (0.5, 0.5, 0), which this one doesn't bear out. The top tenth of the frequency range, which ends near 14.5 THz, is 77% Al and 23% Cl by kinetic energy, and the lowest 15% of the modes are 62% Cl and 32% Bi.

## S116, at +2.4 meV/atom

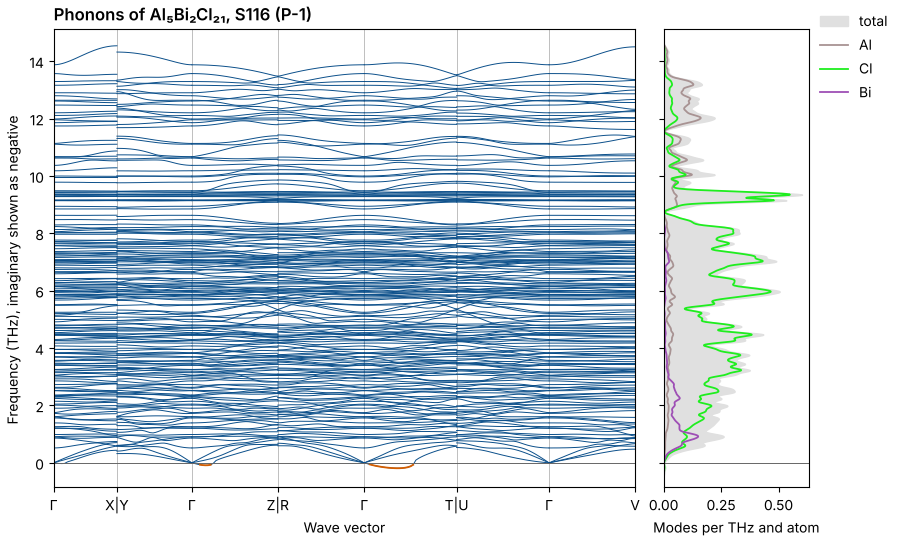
The phonon dispersion of S116, at +2.4 meV/atom, and its density of states by element, from finite displacements in a supercell of 448 atoms in the learned potential, with no splitting of longitudinal and transverse optical modes at Γ. A branch dips to 0.19i THz, but only where it is interpolated: at the wave vectors that the supercell holds, none is imaginary. The top tenth of the frequency range, which ends near 14.5 THz, is 77% Al and 23% Cl by kinetic energy, and the lowest 15% of the modes are 62% Cl and 31% Bi.
